# Inelastic neutron scattering: CuBPbBr7, polymorph S41

The nominal charges in CuBPbBr7 are Cu +2, B +3, Pb +2 and Br -1.

The phonons here are calculated in the learned interatomic potential that was used for the structure search.

A neutron that creates a phonon loses that phonon's energy, so the scattering at each momentum transfer Q maps the spectrum. For one mode of angular frequency ω and eigenvector e, the strength is |Σ b·exp(−Q·U·Q/2)·(Q·e)/√m|²·(n + 1)·ħ/(2ω). Σ runs over the primitive cell's N atoms, b is the natural element's coherent scattering length in pymatgen's table, U the atom's mean square displacement, m its mass and n the mode's occupation. The dynamical matrix is taken at Q with the atoms' positions in its phases, so e already holds the phase factor through which the atoms interfere. S(Q, E) is the sum of the strengths in an energy bin, averaged over the directions of Q, and divided by N and by the bin's width. Modes under 0.1 THz are left out.

## Polymorph S41

The phonons are the learned potential's, from a supercell of 1440 atoms. In each of 40 shells of Q, 0.25 1/Å thick, 100 vectors were drawn at random. The table gives S(Q, E) in thousandths of fm² per meV and atom, averaged over ranges of Q in 1/Å. Empty rows are skipped. Below the optical modes the scattering comes from few of the vectors, and is the least sure. Warming fills the low modes, but its thermal factor also weakens every one-phonon line, so the warm spectrum can lie under the cold one at high energies.

| Energy (meV) | 20 K, Q 0 to 2 | 20 K, Q 2 to 4 | 20 K, Q 4 to 6 | 20 K, Q 6 to 8 | 20 K, Q 8 to 10 | 300 K, Q 2 to 10 |
| --- | --- | --- | --- | --- | --- | --- |
| 0.0 to 2.6 | 15.1 | 144.9 | 362.1 | 595.6 | 904.2 | 979.7 |
| 2.6 to 5.2 | 30.2 | 241.4 | 609.5 | 1052.7 | 1445.9 | 868.1 |
| 5.2 to 7.8 | 17.4 | 118.7 | 306.9 | 522.4 | 712.5 | 354.5 |
| 7.8 to 10.4 | 6.1 | 44.1 | 110.3 | 195.8 | 276.6 | 124.3 |
| 10.4 to 13.0 | 3.0 | 26.6 | 62.0 | 107.3 | 155.2 | 58.6 |
| 13.0 to 15.6 | 2.1 | 20.2 | 47.0 | 82.4 | 127.0 | 46.6 |
| 15.6 to 18.2 | 1.8 | 12.5 | 30.2 | 55.8 | 79.8 | 24.2 |
| 18.2 to 20.8 | 3.1 | 24.7 | 57.3 | 104.4 | 138.5 | 24.9 |
| 20.8 to 23.4 | 0.9 | 5.2 | 13.6 | 24.2 | 37.8 | 12.1 |
| 26.1 to 28.7 | 1.2 | 4.0 | 11.8 | 24.7 | 32.4 | 9.1 |
| 28.7 to 31.3 | 1.1 | 3.9 | 11.9 | 20.8 | 31.7 | 8.6 |
| 31.3 to 33.9 | 1.0 | 3.4 | 10.4 | 18.8 | 31.4 | 7.6 |
| 33.9 to 36.5 | 0.8 | 4.2 | 10.1 | 17.1 | 23.9 | 2.6 |
| 44.3 to 46.9 | 1.7 | 12.4 | 30.8 | 52.0 | 67.8 | 10.1 |
| 99.0 to 101.6 | 1.1 | 6.8 | 17.0 | 26.7 | 41.7 | 4.6 |
| 101.6 to 104.2 | 0.6 | 3.6 | 9.4 | 15.8 | 20.9 | 2.6 |
| 104.2 to 106.8 | 0.2 | 1.2 | 2.4 | 3.8 | 6.2 | 0.7 |

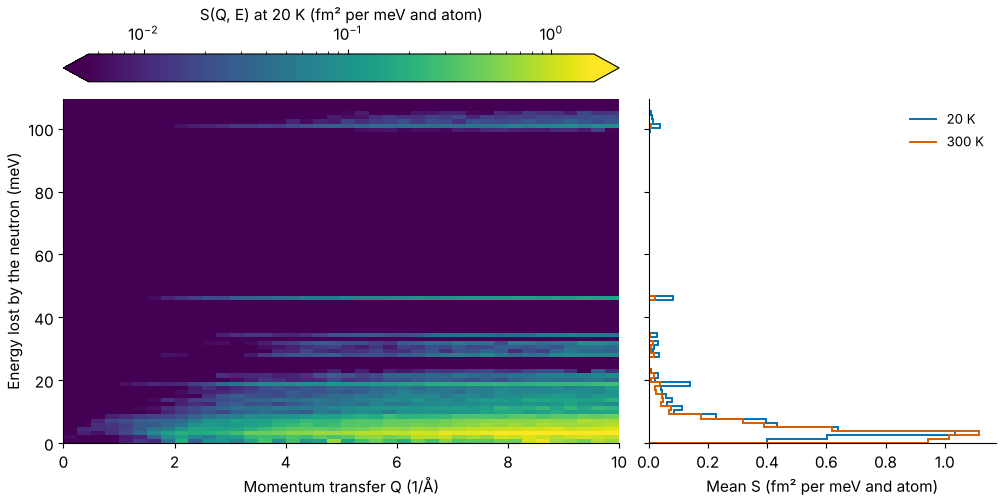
The coherent one-phonon scattering by a powder of S41 at 20 K (left, on a logarithmic scale), and its mean over Q from 2 to 10 1/Å at two temperatures (right). The speckle comes from sampling 100 vectors in each shell of Q.

These are the peaks of the mean spectrum at 20 K. A peak is a bin, 1.30 meV wide, that stands over three combined standard errors above the dip between it and any higher one. The search starts after the first bin that lies wholly above 0.1 THz, and at most the ten highest are listed.

| Energy (meV) | THz | S (fm² per meV and atom) | Standard error of S over ten batches of directions |
| --- | --- | --- | --- |
| 3.3 | 0.79 | 1.0354 | ±0.0105 |
| 11.1 | 2.68 | 0.1135 | ±0.0032 |
| 13.7 | 3.31 | 0.0797 | ±0.0037 |
| 18.9 | 4.57 | 0.1405 | ±0.0016 |
| 21.5 | 5.20 | 0.0312 | ±0.0012 |
| 28.0 | 6.77 | 0.0364 | ±0.0011 |
| 31.9 | 7.72 | 0.0320 | ±0.0013 |
| 34.5 | 8.35 | 0.0277 | ±0.0004 |
| 46.2 | 11.18 | 0.0815 | ±0.0013 |
| 101.0 | 24.41 | 0.0400 | ±0.0008 |

## Limits

As a test, six supercells were drawn from the harmonic phonons' own distribution of displacements, with zero-point motion. This is the rms force that the harmonic constants miss in them, as a share of the whole, at the first of 100, 300 and 600 K where it passes 40%. The test's supercell is smaller than the phonons', and has harmonic constants of its own. A large share need not shift an element's mean frequency much.

| T (K) | All atoms of S41 | B | Cu | Br | Pb |
| --- | --- | --- | --- | --- | --- |
| 300 | 45% | 31% | 29% | 52% | 39% |

The bars cover the sampling alone. Incoherent scattering, absorption, scattering by several phonons and the modes' widths are left out, as is which Q and E an instrument can reach. For these phonons DFT's structure of S41 was relaxed afresh in the learned potential, which changed it by 0.4% in volume and up to 0.34 Å in an atom's place. The phonons are those of the result, which can differ from the search's structure too. With the force constants interpolated between the supercell's own wave vectors, S41 has imaginary modes down to 0.10i THz, which are left out of any sum that meets them. At q = (0, 0, 1/2) in the conventional cell's reciprocal axes, interpolation gives 0.10i THz, and a supercell that holds that wave vector gives 0.06i THz. That is too slight to show an instability. In S41 45% of the rms force at 300 K isn't harmonic, so its values at that temperature and above are rough. No separate long-range electric term is added to the phonons, so the splitting of longitudinal from transverse optical modes is missing at Γ and rough near it. Neutrons are strongly absorbed by natural B, and that absorption is left out. The potential has no spins, and magnetic scattering is left out.
